# Local structure and the atoms' vibrations: Ce2CuSi3S9F, polymorph F1

The nominal charges in Ce2CuSi3S9F are Ce +3, Cu +1, Si +4, S -2 and F -1.

The phonons here are calculated in the learned interatomic potential that was used for the structure search.

Total scattering and X-ray absorption fine structure see distances between atoms, blurred by vibration. Neighbours tend to move together, so the blur is less than their separate motions would give. For two atoms joined by the unit vector d, the mean square relative displacement is σ² = d·U₁·d + d·U₂·d − 2⟨(d·u₁)(d·u₂)⟩, where U is an atom's own mean square displacement and the last term is summed over all the phonons with their phases.

Polymorph F1's values are those of ordering F1-1 (P2_1, 32 atoms) alone. It stands for 100% of the weight at 300 K, which is its own and that of any other orderings that weren't calculated and are assigned to it. It is periodic, so disorder among the sites isn't included.

## Polymorph F1

The phonons are the learned potential's, from a supercell of 1952 atoms and a mesh of 10×8×6 wave vectors. Distances are those of its static structure, with no thermal expansion.

### Near contacts

Each row is a set of contacts that symmetry makes equal, in the first shell of its two elements. Two elements are listed if their shortest distance is within 1.25 times the larger of their nearest-neighbour distances. A shell ends at the widest gap in their distances that begins within 1.35 times the shortest. σ² is in Å². The last column is the share of the two atoms' separate motion at 300 K that their moving together removes.

| Pair | Length (Å) | In the primitive cell | σ² at 20 K | σ² at 100 K | σ² at 200 K | σ² at 300 K | σ² at 450 K | σ² at 600 K | Correlation |
| --- | --- | --- | --- | --- | --- | --- | --- | --- | --- |
| Si–F | 1.578 | 2 | 0.0017 | 0.0017 | 0.0017 | 0.0017 | 0.0019 | 0.0021 | 94% |
| Si–S | 2.039 | 2 | 0.0019 | 0.0019 | 0.0019 | 0.0021 | 0.0026 | 0.0031 | 92% |
| Si–S | 2.068 | 2 | 0.0020 | 0.0020 | 0.0021 | 0.0024 | 0.0029 | 0.0035 | 89% |
| Si–S | 2.087 | 2 | 0.0021 | 0.0021 | 0.0022 | 0.0025 | 0.0031 | 0.0038 | 88% |
| Si–S | 2.090 | 2 | 0.0021 | 0.0021 | 0.0022 | 0.0025 | 0.0032 | 0.0039 | 88% |
| Si–S | 2.107 | 2 | 0.0021 | 0.0022 | 0.0023 | 0.0026 | 0.0033 | 0.0040 | 86% |
| Si–S | 2.108 | 2 | 0.0022 | 0.0022 | 0.0023 | 0.0027 | 0.0033 | 0.0041 | 88% |
| Si–S | 2.117 | 2 | 0.0022 | 0.0022 | 0.0024 | 0.0028 | 0.0035 | 0.0043 | 85% |
| Si–S | 2.143 | 2 | 0.0022 | 0.0023 | 0.0024 | 0.0028 | 0.0036 | 0.0044 | 87% |
| Si–S | 2.156 | 2 | 0.0023 | 0.0024 | 0.0026 | 0.0030 | 0.0039 | 0.0049 | 85% |
| Si–S | 2.183 | 2 | 0.0025 | 0.0025 | 0.0028 | 0.0033 | 0.0043 | 0.0054 | 83% |
| Si–S | 2.206 | 2 | 0.0026 | 0.0027 | 0.0030 | 0.0036 | 0.0047 | 0.0059 | 83% |
| Ce–Si | 3.472 | 2 | 0.0028 | 0.0036 | 0.0054 | 0.0075 | 0.0108 | 0.0142 | 57% |
| Ce–Si | 3.523 | 2 | 0.0030 | 0.0039 | 0.0059 | 0.0083 | 0.0120 | 0.0158 | 62% |
| Ce–Si | 3.543 | 2 | 0.0029 | 0.0038 | 0.0058 | 0.0081 | 0.0117 | 0.0154 | 58% |
| Ce–Si | 3.622 | 2 | 0.0031 | 0.0044 | 0.0071 | 0.0101 | 0.0147 | 0.0194 | 56% |
| Ce–Si | 3.672 | 2 | 0.0030 | 0.0042 | 0.0066 | 0.0093 | 0.0135 | 0.0178 | 48% |
| Ce–Si | 3.755 | 2 | 0.0031 | 0.0043 | 0.0069 | 0.0098 | 0.0143 | 0.0188 | 53% |
| Ce–Si | 3.804 | 2 | 0.0034 | 0.0051 | 0.0085 | 0.0122 | 0.0179 | 0.0236 | 47% |
| Ce–Si | 3.844 | 2 | 0.0033 | 0.0052 | 0.0087 | 0.0125 | 0.0183 | 0.0242 | 60% |
| Cu–S | 2.224 | 2 | 0.0026 | 0.0029 | 0.0038 | 0.0050 | 0.0070 | 0.0091 | 79% |
| Cu–S | 2.228 | 2 | 0.0027 | 0.0030 | 0.0040 | 0.0053 | 0.0074 | 0.0096 | 83% |
| Cu–S | 2.320 | 2 | 0.0036 | 0.0046 | 0.0070 | 0.0098 | 0.0142 | 0.0187 | 72% |
| Cu–S | 2.950 | 2 | 0.0084 | 0.0189 | 0.0354 | 0.0523 | 0.0779 | 0.1037 | 9% |
| Ce–S | 2.819 | 2 | 0.0026 | 0.0030 | 0.0041 | 0.0056 | 0.0080 | 0.0104 | 77% |
| Ce–S | 2.846 | 2 | 0.0027 | 0.0032 | 0.0046 | 0.0063 | 0.0091 | 0.0119 | 71% |
| Ce–S | 2.915 | 2 | 0.0033 | 0.0042 | 0.0064 | 0.0090 | 0.0131 | 0.0173 | 72% |
| Ce–S | 2.919 | 2 | 0.0030 | 0.0036 | 0.0053 | 0.0073 | 0.0105 | 0.0139 | 72% |
| Ce–S | 2.944 | 2 | 0.0032 | 0.0048 | 0.0078 | 0.0111 | 0.0163 | 0.0215 | 71% |
| Ce–S | 2.950 | 2 | 0.0036 | 0.0045 | 0.0069 | 0.0098 | 0.0142 | 0.0188 | 67% |
| Ce–S | 2.967 | 2 | 0.0035 | 0.0044 | 0.0068 | 0.0097 | 0.0141 | 0.0185 | 60% |
| Ce–S | 2.979 | 2 | 0.0036 | 0.0045 | 0.0069 | 0.0098 | 0.0142 | 0.0187 | 61% |
| Ce–S | 2.986 | 2 | 0.0037 | 0.0049 | 0.0078 | 0.0111 | 0.0163 | 0.0215 | 59% |
| Ce–S | 3.002 | 2 | 0.0036 | 0.0045 | 0.0069 | 0.0098 | 0.0142 | 0.0187 | 60% |
| Ce–S | 3.047 | 2 | 0.0036 | 0.0048 | 0.0077 | 0.0109 | 0.0160 | 0.0211 | 56% |
| Ce–S | 3.084 | 2 | 0.0037 | 0.0052 | 0.0084 | 0.0120 | 0.0176 | 0.0233 | 57% |
| Ce–S | 3.093 | 2 | 0.0041 | 0.0056 | 0.0092 | 0.0132 | 0.0193 | 0.0256 | 49% |
| Ce–S | 3.169 | 2 | 0.0046 | 0.0071 | 0.0122 | 0.0177 | 0.0261 | 0.0346 | 30% |
| Ce–S | 3.181 | 2 | 0.0049 | 0.0084 | 0.0148 | 0.0215 | 0.0319 | 0.0423 | 23% |
| Ce–S | 3.513 | 2 | 0.0057 | 0.0117 | 0.0214 | 0.0315 | 0.0468 | 0.0622 | 9% |
| Ce–S | 3.570 | 2 | 0.0074 | 0.0194 | 0.0368 | 0.0546 | 0.0815 | 0.1084 | −19% |

Where a shell is narrow, a measurement sees its thermal σ² and the static variance of its lengths added together. By kind, and split at any gap of over 0.2 Å, these are:

| Pair | Contacts in the primitive cell | Mean length (Å) | Static variance (Å²) | Thermal σ² at 20 K (Å²) | At 300 K | Range of lengths (Å) | Range of σ² at 300 K |
| --- | --- | --- | --- | --- | --- | --- | --- |
| Si–F | 2 | 1.578 | 0.0000 | 0.0017 | 0.0017 | 1.578 to 1.578 | 0.0017 to 0.0017 |
| Si–S | 22 | 2.119 | 0.0022 | 0.0022 | 0.0028 | 2.039 to 2.206 | 0.0021 to 0.0036 |
| Ce–Si | 16 | 3.654 | 0.0166 | 0.0031 | 0.0097 | 3.472 to 3.844 | 0.0075 to 0.0125 |
| Cu–S from 2.22 Å | 6 | 2.257 | 0.0020 | 0.0030 | 0.0067 | 2.224 to 2.320 | 0.0050 to 0.0098 |
| Cu–S from 2.95 Å | 2 | 2.950 | 0.0000 | 0.0084 | 0.0523 | 2.950 to 2.950 | 0.0523 to 0.0523 |
| Ce–S from 2.82 Å | 30 | 2.993 | 0.0104 | 0.0036 | 0.0110 | 2.819 to 3.181 | 0.0056 to 0.0215 |
| Ce–S from 3.51 Å | 4 | 3.542 | 0.0008 | 0.0065 | 0.0430 | 3.513 to 3.570 | 0.0315 to 0.0546 |

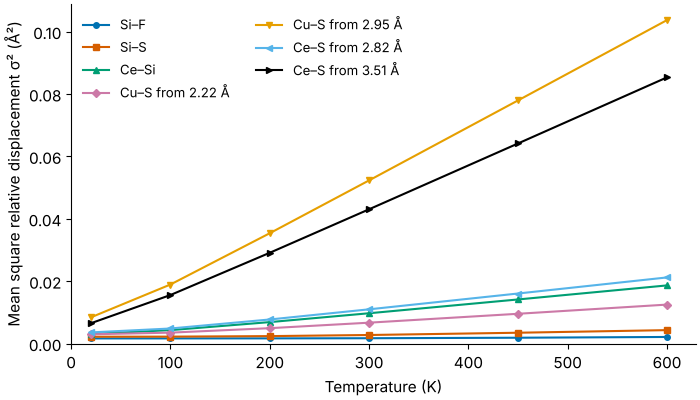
The mean σ² of each kind of near contact in F1. A stiff bond has a small value that rises slowly.

### Pair distribution

Every pair within 13.5 Å adds a Gaussian of variance σ² at its distance. With ρᵢⱼ(r) the pairs of two elements per Å and per atom, each counted from both of its atoms, ρ the atoms per Å³ and w an element's weight, G(r) = Σ wᵢ·wⱼ·ρᵢⱼ(r)/(⟨w⟩²·r) − 4πr·ρ. Here ρ = 1/22.000. For X-rays w is taken as the atomic number, and for neutrons it is the natural element's scattering length in pymatgen's table. At 300 K, in 1/Å²:

| r (Å) | X-rays | neutrons |
| --- | --- | --- |
| 1.20 | −0.69 | −0.69 |
| 1.30 | −0.74 | −0.74 |
| 1.40 | −0.80 | −0.80 |
| 1.50 | −0.82 | −0.63 |
| 1.60 | −0.73 | 0.13 |
| 1.70 | −0.97 | −0.96 |
| 1.80 | −1.03 | −1.03 |
| 1.90 | −1.08 | −1.08 |
| 2.00 | −0.67 | −0.37 |
| 2.10 | 0.80 | 2.03 |
| 2.20 | 0.30 | 1.16 |
| 2.30 | −0.64 | −0.31 |
| 2.40 | −1.18 | −1.08 |
| 2.50 | −1.37 | −1.34 |
| 2.60 | −1.43 | −1.41 |
| 2.70 | −1.13 | −1.25 |
| 2.80 | 0.33 | −0.45 |
| 2.90 | 1.92 | 0.48 |
| 3.00 | 2.10 | 0.69 |
| 3.10 | 1.04 | 0.40 |
| 3.20 | 0.00 | −0.12 |
| 3.30 | −0.27 | −0.17 |
| 3.40 | 0.43 | 0.65 |
| 3.50 | 1.13 | 1.50 |
| 3.60 | 0.91 | 1.43 |
| 3.70 | 0.39 | 0.82 |
| 3.80 | −0.12 | 0.24 |
| 3.90 | −0.68 | −0.28 |
| 4.00 | −1.16 | −0.68 |
| 4.10 | −1.42 | −0.87 |
| 4.20 | −1.48 | −0.90 |
| 4.30 | −1.30 | −0.79 |
| 4.40 | −0.72 | −0.46 |
| 4.50 | 0.19 | 0.04 |
| 4.60 | 0.75 | 0.35 |
| 4.70 | 0.75 | 0.32 |
| 4.80 | 0.61 | 0.15 |
| 4.90 | 0.31 | −0.06 |
| 5.00 | 0.07 | −0.17 |
| 5.10 | 0.32 | 0.08 |
| 5.20 | 0.78 | 0.57 |
| 5.30 | 0.84 | 0.73 |
| 5.40 | 0.44 | 0.52 |
| 5.50 | 0.05 | 0.35 |
| 5.60 | −0.09 | 0.24 |
| 5.70 | −0.11 | 0.10 |
| 5.80 | −0.19 | −0.12 |
| 5.90 | −0.37 | −0.40 |
| 6.00 | −0.59 | −0.62 |
| 6.10 | −0.63 | −0.63 |
| 6.20 | −0.42 | −0.48 |
| 6.30 | −0.14 | −0.33 |
| 6.40 | 0.10 | −0.18 |
| 6.50 | 0.33 | 0.02 |
| 6.60 | 0.52 | 0.22 |
| 6.70 | 0.52 | 0.26 |
| 6.80 | 0.29 | 0.16 |
| 6.90 | 0.15 | 0.12 |
| 7.00 | 0.27 | 0.26 |
| 7.10 | 0.12 | 0.39 |
| 7.20 | −0.30 | 0.37 |
| 7.30 | −0.38 | 0.29 |
| 7.40 | −0.20 | 0.15 |
| 7.50 | −0.09 | −0.03 |
| 7.60 | −0.13 | −0.22 |
| 7.70 | −0.22 | −0.32 |
| 7.80 | −0.21 | −0.26 |
| 7.90 | −0.08 | −0.11 |
| 8.00 | 0.04 | −0.02 |

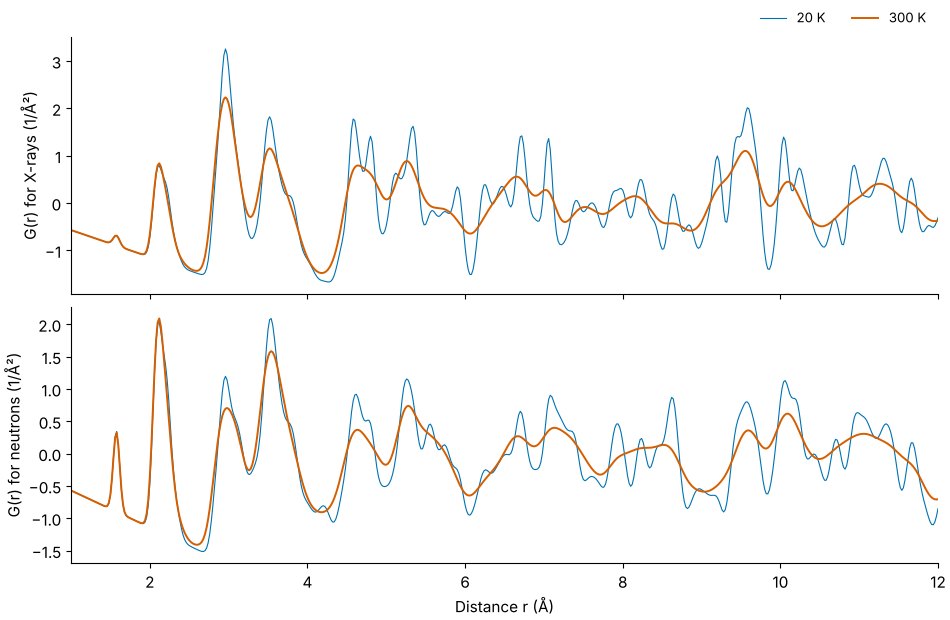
The reduced pair distribution function of F1 at 20 and 300 K, weighted for X-rays and for neutrons. The peaks' widths come from harmonic vibration alone, with no instrument's blur.

### Kinetic energies and isotopes

An atom's kinetic energy K is half of its share of every mode's energy, and its mean force constant is its mass times its mean square angular frequency. K exceeds the classical 3kT/2 by an amount that, when hot, goes as the force constant over the mass, so among one element's sites the stiffest draws the heavy isotopes most. Modes too soft to count elsewhere are given their classical energy here. For a nominal isotope one unit heavier than the element's mean mass m, whether or not it has one, ln β = (K/kT − 3/2)/(m + 1), to first order in the mass. For the first site below at 300 K that is (50.310/25.852 − 1.5)/(19.00 + 1) = 22.31×10⁻³. Between two phases at equilibrium the difference of their 1000 ln β is the vibrational part of the fractionation, per thousand. In the heaviest elements the nucleus's size matters more.

| Element | Atoms | Nearest neighbour (Å) | K at 20 K (meV) | K at 300 K | K at 600 K | Force constant (N/m) | 1000 ln β at 300 K | At 600 K |
| --- | --- | --- | --- | --- | --- | --- | --- | --- |
| F | 2 | 1.578 | 30.105 | 50.310 | 84.188 | 212 | 22.31 | 6.41 |
| Si | 2 | 2.087 | 37.116 | 51.926 | 84.628 | 324 | 17.49 | 4.70 |
| Si | 2 | 2.068 | 37.794 | 52.366 | 84.876 | 335 | 18.07 | 4.87 |
| Si | 2 | 1.578 | 41.873 | 56.004 | 87.230 | 452 | 22.91 | 6.43 |
| S | 2 | 2.143 | 25.469 | 45.521 | 81.094 | 183 | 7.89 | 2.07 |
| S | 2 | 2.156 | 25.211 | 45.319 | 80.974 | 177 | 7.65 | 2.00 |
| S | 2 | 2.107 | 24.764 | 44.860 | 80.730 | 164 | 7.12 | 1.86 |
| S | 2 | 2.090 | 23.905 | 44.954 | 80.795 | 168 | 7.23 | 1.89 |
| S | 2 | 2.108 | 22.226 | 43.952 | 80.259 | 140 | 6.05 | 1.58 |
| S | 2 | 2.087 | 22.773 | 44.251 | 80.425 | 148 | 6.40 | 1.68 |
| S | 2 | 2.117 | 23.086 | 44.217 | 80.391 | 146 | 6.36 | 1.66 |
| S | 2 | 2.068 | 24.601 | 44.997 | 80.823 | 169 | 7.28 | 1.91 |
| S | 2 | 2.039 | 24.201 | 45.684 | 81.226 | 191 | 8.08 | 2.15 |
| Cu | 2 | 2.224 | 10.539 | 40.174 | 78.267 | 72 | 0.84 | 0.21 |
| Ce | 2 | 2.915 | 9.295 | 39.730 | 78.038 | 107 | 0.26 | 0.07 |
| Ce | 2 | 2.819 | 9.674 | 39.805 | 78.076 | 116 | 0.28 | 0.07 |

## Limits

As a test, six supercells were drawn from the harmonic phonons' own distribution of displacements, with zero-point motion. This is the rms force that the harmonic constants miss in them, as a share of the whole, at the first of 100, 300 and 600 K where it passes 40%. The test's supercell is smaller than the phonons', and has harmonic constants of its own. A large share need not shift an element's mean frequency much.

| T (K) | All atoms of F1 | F | Si | S | Cu | Ce |
| --- | --- | --- | --- | --- | --- | --- |
| 300 | 26% | 40% | 23% | 23% | 44% | 26% |

The motion is harmonic, so the peaks are symmetric. These values have no error bar of their own. The potential has no spins, so magnetic order, its heat capacity and its coupling to the lattice are left out. For Cu in F1 44% of the rms force isn't harmonic at 300 K, so that element's motion is rough from there. No separate long-range electric term is added to the phonons, so the splitting of longitudinal from transverse optical modes is missing at Γ and rough near it.
